# Inelastic neutron scattering: Bi3SbW3I32, polymorph F3

The nominal charges in Bi3SbW3I32 are Bi +3, Sb +5, W +6 and I -1.

The phonons here are calculated in the learned interatomic potential that was used for the structure search.

A neutron that creates a phonon loses that phonon's energy, so the scattering at each momentum transfer Q maps the spectrum. For one mode of angular frequency ω and eigenvector e, the strength is |Σ b·exp(−Q·U·Q/2)·(Q·e)/√m|²·(n + 1)·ħ/(2ω). Σ runs over the primitive cell's N atoms, b is the natural element's coherent scattering length in pymatgen's table, U the atom's mean square displacement, m its mass and n the mode's occupation. The dynamical matrix is taken at Q with the atoms' positions in its phases, so e already holds the phase factor through which the atoms interfere. S(Q, E) is the sum of the strengths in an energy bin, averaged over the directions of Q, and divided by N and by the bin's width. Modes under 0.1 THz are left out.

Polymorph F3 is an ensemble of orderings. This covers ordering F3-1 (P1, 39 atoms) and ordering F3-3 (P1, 39 atoms), which stand for 90% and 8% of its weight at 300 K, each for itself and for any uncalculated orderings that are assigned to it.

## Ordering F3-1

The phonons are the learned potential's, from a supercell of 1092 atoms. In each of 40 shells of Q, 0.25 1/Å thick, 100 vectors were drawn at random. The table gives S(Q, E) in thousandths of fm² per meV and atom, averaged over ranges of Q in 1/Å. Empty rows are skipped. Below the optical modes the scattering comes from few of the vectors, and is the least sure. Warming fills the low modes, but its thermal factor also weakens every one-phonon line, so the warm spectrum can lie under the cold one at high energies.

| Energy (meV) | 20 K, Q 0 to 2 | 20 K, Q 2 to 4 | 20 K, Q 4 to 6 | 20 K, Q 6 to 8 | 20 K, Q 8 to 10 | 300 K, Q 2 to 10 |
| --- | --- | --- | --- | --- | --- | --- |
| 0.0 to 0.6 | 4.7 | 12.3 | 77.5 | 65.2 | 142.4 | 234.5 |
| 0.6 to 1.2 | 11.2 | 79.7 | 192.1 | 323.1 | 452.6 | 732.2 |
| 1.2 to 1.8 | 22.4 | 153.5 | 407.8 | 703.7 | 981.0 | 1272.1 |
| 1.8 to 2.4 | 14.9 | 125.5 | 316.4 | 535.2 | 797.7 | 839.4 |
| 2.4 to 3.1 | 17.5 | 147.6 | 353.7 | 607.9 | 888.6 | 824.1 |
| 3.1 to 3.7 | 13.2 | 120.0 | 291.2 | 500.0 | 709.8 | 599.2 |
| 3.7 to 4.3 | 12.8 | 104.7 | 262.9 | 455.6 | 692.8 | 501.4 |
| 4.3 to 4.9 | 9.2 | 77.4 | 201.7 | 351.3 | 508.2 | 350.9 |
| 4.9 to 5.5 | 8.6 | 74.8 | 193.3 | 337.5 | 486.8 | 307.0 |
| 5.5 to 6.1 | 7.2 | 57.8 | 144.0 | 249.8 | 367.7 | 207.2 |
| 6.1 to 6.7 | 5.6 | 48.3 | 123.9 | 214.6 | 325.4 | 171.6 |
| 6.7 to 7.3 | 4.5 | 38.9 | 94.8 | 167.0 | 243.6 | 124.1 |
| 7.3 to 7.9 | 5.3 | 40.3 | 100.8 | 182.1 | 269.4 | 122.0 |
| 7.9 to 8.6 | 4.4 | 30.6 | 82.3 | 137.7 | 209.0 | 93.9 |
| 8.6 to 9.2 | 3.0 | 21.1 | 53.3 | 97.9 | 141.1 | 62.1 |
| 9.2 to 9.8 | 2.7 | 20.4 | 53.8 | 94.4 | 140.9 | 59.1 |
| 9.8 to 10.4 | 2.6 | 19.4 | 48.1 | 91.0 | 125.0 | 53.2 |
| 10.4 to 11.0 | 3.0 | 20.9 | 56.6 | 102.3 | 149.1 | 57.8 |
| 11.0 to 11.6 | 4.0 | 27.1 | 73.8 | 130.7 | 188.7 | 68.5 |
| 11.6 to 12.2 | 3.4 | 20.7 | 55.1 | 104.7 | 148.2 | 51.8 |
| 12.2 to 12.8 | 2.4 | 15.5 | 40.2 | 73.3 | 110.4 | 37.4 |
| 12.8 to 13.5 | 1.6 | 9.2 | 24.4 | 42.7 | 65.7 | 21.4 |
| 13.5 to 14.1 | 0.9 | 4.6 | 12.0 | 23.2 | 35.1 | 10.3 |
| 14.1 to 14.7 | 1.8 | 10.8 | 26.4 | 47.6 | 74.6 | 22.5 |
| 14.7 to 15.3 | 1.9 | 12.0 | 30.3 | 55.7 | 81.8 | 26.4 |
| 15.3 to 15.9 | 2.4 | 13.8 | 34.8 | 64.5 | 97.3 | 30.0 |
| 15.9 to 16.5 | 1.5 | 9.4 | 23.0 | 42.5 | 63.7 | 18.5 |
| 16.5 to 17.1 | 0.8 | 4.4 | 11.2 | 19.4 | 31.6 | 8.3 |
| 17.1 to 17.7 | 1.0 | 4.8 | 12.7 | 23.7 | 32.8 | 9.1 |
| 17.7 to 18.3 | 0.5 | 2.0 | 5.1 | 10.4 | 16.6 | 4.8 |
| 18.3 to 19.0 | 0.9 | 4.1 | 10.2 | 18.1 | 28.1 | 7.7 |
| 19.0 to 19.6 | 1.2 | 5.3 | 14.1 | 29.1 | 39.3 | 10.9 |
| 19.6 to 20.2 | 1.0 | 3.7 | 9.8 | 19.4 | 31.6 | 8.4 |
| 20.2 to 20.8 | 1.0 | 4.7 | 12.9 | 24.2 | 35.8 | 10.4 |
| 20.8 to 21.4 | 1.0 | 4.6 | 13.8 | 26.4 | 38.2 | 10.6 |
| 21.4 to 22.0 | 0.6 | 2.8 | 7.5 | 13.2 | 21.8 | 5.7 |
| 22.0 to 22.6 | 1.0 | 4.0 | 11.4 | 21.6 | 32.6 | 8.4 |
| 22.6 to 23.2 | 0.7 | 2.4 | 6.0 | 12.2 | 19.5 | 4.8 |
| 23.2 to 23.8 | 0.5 | 1.9 | 5.2 | 9.9 | 14.7 | 3.9 |

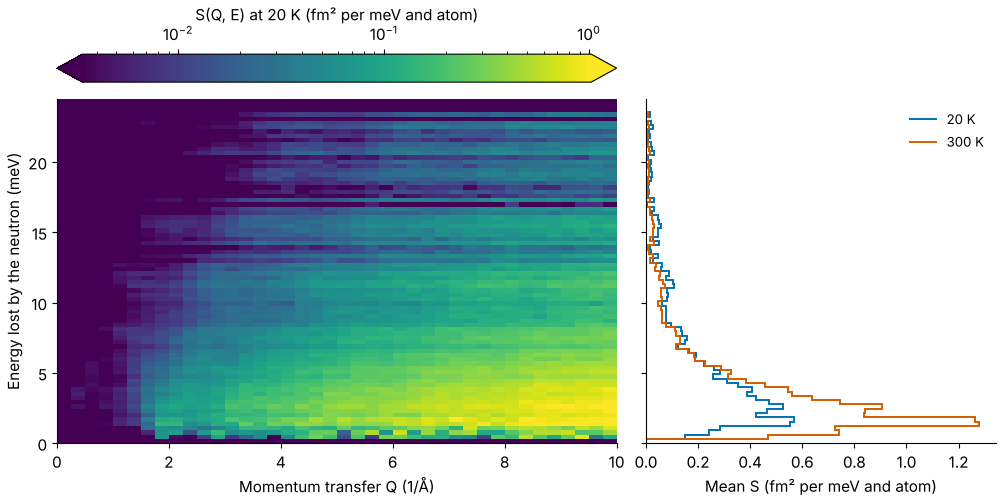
The coherent one-phonon scattering by a powder of ordering F3-1 at 20 K (left, on a logarithmic scale), and its mean over Q from 2 to 10 1/Å at two temperatures (right). The speckle comes from sampling 100 vectors in each shell of Q.

These are the peaks of the mean spectrum at 20 K. A peak is a bin, 0.31 meV wide, that stands over three combined standard errors above the dip between it and any higher one. The search starts after the first bin that lies wholly above 0.1 THz, and at most the ten highest are listed.

| Energy (meV) | THz | S (fm² per meV and atom) | Standard error of S over ten batches of directions |
| --- | --- | --- | --- |
| 1.7 | 0.41 | 0.5689 | ±0.0198 |
| 2.6 | 0.63 | 0.5278 | ±0.0092 |
| 5.0 | 1.22 | 0.2850 | ±0.0031 |
| 7.5 | 1.81 | 0.1567 | ±0.0022 |
| 11.2 | 2.70 | 0.1078 | ±0.0014 |
| 12.1 | 2.92 | 0.0872 | ±0.0011 |
| 12.7 | 3.07 | 0.0624 | ±0.0007 |
| 13.3 | 3.22 | 0.0442 | ±0.0008 |
| 14.2 | 3.44 | 0.0514 | ±0.0011 |
| 15.4 | 3.73 | 0.0568 | ±0.0012 |

## Ordering F3-3

The phonons are the learned potential's, from a supercell of 1092 atoms. In each of 40 shells of Q, 0.25 1/Å thick, 100 vectors were drawn at random. The table gives S(Q, E) in thousandths of fm² per meV and atom, averaged over ranges of Q in 1/Å. Empty rows are skipped. Below the optical modes the scattering comes from few of the vectors, and is the least sure. Warming fills the low modes, but its thermal factor also weakens every one-phonon line, so the warm spectrum can lie under the cold one at high energies.

| Energy (meV) | 20 K, Q 0 to 2 | 20 K, Q 2 to 4 | 20 K, Q 4 to 6 | 20 K, Q 6 to 8 | 20 K, Q 8 to 10 | 300 K, Q 2 to 10 |
| --- | --- | --- | --- | --- | --- | --- |
| 0.0 to 0.6 | 3.9 | 14.1 | 73.4 | 83.7 | 130.9 | 233.3 |
| 0.6 to 1.2 | 13.4 | 81.0 | 211.0 | 337.1 | 495.5 | 760.5 |
| 1.2 to 1.8 | 23.5 | 164.3 | 421.9 | 719.3 | 998.7 | 1274.4 |
| 1.8 to 2.4 | 16.4 | 133.5 | 336.1 | 566.4 | 802.8 | 857.4 |
| 2.4 to 3.1 | 16.4 | 145.8 | 348.2 | 588.8 | 867.0 | 786.5 |
| 3.1 to 3.7 | 13.9 | 118.1 | 284.4 | 499.6 | 717.9 | 582.4 |
| 3.7 to 4.3 | 12.3 | 104.8 | 262.6 | 456.1 | 686.6 | 489.6 |
| 4.3 to 4.9 | 9.3 | 78.7 | 208.0 | 355.3 | 513.3 | 344.4 |
| 4.9 to 5.5 | 8.2 | 66.2 | 171.7 | 308.2 | 428.9 | 269.2 |
| 5.5 to 6.1 | 7.6 | 61.0 | 153.0 | 264.5 | 392.3 | 213.7 |
| 6.1 to 6.7 | 5.8 | 50.9 | 126.7 | 219.0 | 336.5 | 172.0 |
| 6.7 to 7.3 | 4.9 | 41.8 | 106.4 | 186.1 | 273.5 | 132.1 |
| 7.3 to 7.9 | 5.0 | 40.1 | 99.5 | 176.9 | 265.5 | 119.3 |
| 7.9 to 8.6 | 4.0 | 27.9 | 74.9 | 124.5 | 187.4 | 84.5 |
| 8.6 to 9.2 | 2.9 | 19.7 | 51.1 | 92.7 | 135.3 | 58.3 |
| 9.2 to 9.8 | 2.7 | 20.1 | 50.4 | 91.2 | 135.6 | 55.5 |
| 9.8 to 10.4 | 2.9 | 20.9 | 53.5 | 98.5 | 134.9 | 56.4 |
| 10.4 to 11.0 | 2.9 | 20.1 | 54.8 | 98.0 | 140.6 | 54.7 |
| 11.0 to 11.6 | 3.8 | 26.2 | 70.2 | 125.9 | 181.1 | 64.5 |
| 11.6 to 12.2 | 3.4 | 21.0 | 54.9 | 105.1 | 148.6 | 51.1 |
| 12.2 to 12.8 | 2.7 | 17.5 | 45.0 | 82.4 | 120.4 | 40.4 |
| 12.8 to 13.4 | 1.5 | 8.3 | 21.8 | 38.9 | 59.4 | 18.8 |
| 13.4 to 14.0 | 0.7 | 3.7 | 9.8 | 17.9 | 27.3 | 8.0 |
| 14.0 to 14.7 | 1.7 | 10.3 | 25.5 | 48.0 | 73.3 | 21.5 |
| 14.7 to 15.3 | 2.1 | 12.9 | 31.7 | 59.4 | 87.7 | 27.1 |
| 15.3 to 15.9 | 2.6 | 15.0 | 38.9 | 69.2 | 103.4 | 31.2 |
| 15.9 to 16.5 | 1.4 | 8.6 | 21.3 | 39.8 | 59.3 | 17.3 |
| 17.1 to 17.7 | 1.3 | 5.8 | 16.2 | 29.7 | 45.3 | 11.7 |
| 17.7 to 18.3 | 1.1 | 5.4 | 12.9 | 24.5 | 35.4 | 9.6 |
| 18.3 to 18.9 | 1.8 | 8.2 | 21.4 | 39.2 | 61.1 | 14.9 |
| 18.9 to 19.5 | 0.8 | 3.7 | 9.3 | 17.8 | 27.4 | 7.0 |
| 19.5 to 20.2 | 0.9 | 3.5 | 9.7 | 19.2 | 29.2 | 7.8 |
| 20.2 to 20.8 | 0.9 | 4.6 | 12.2 | 23.8 | 35.2 | 10.1 |
| 20.8 to 21.4 | 0.8 | 3.9 | 11.7 | 22.1 | 33.1 | 8.9 |
| 21.4 to 22.0 | 0.6 | 2.6 | 7.1 | 12.5 | 20.5 | 5.3 |
| 22.0 to 22.6 | 0.9 | 3.5 | 9.5 | 18.9 | 28.7 | 7.7 |
| 22.6 to 23.2 | 0.6 | 2.1 | 5.5 | 10.9 | 16.8 | 4.6 |
| 23.2 to 23.8 | 0.5 | 1.9 | 5.2 | 9.8 | 14.7 | 3.9 |

These are the peaks of the mean spectrum at 20 K. A peak is a bin, 0.31 meV wide, that stands over three combined standard errors above the dip between it and any higher one. The search starts after the first bin that lies wholly above 0.1 THz, and at most the ten highest are listed.

| Energy (meV) | THz | S (fm² per meV and atom) | Standard error of S over ten batches of directions |
| --- | --- | --- | --- |
| 1.4 | 0.33 | 0.5930 | ±0.0139 |
| 2.6 | 0.63 | 0.5166 | ±0.0108 |
| 7.5 | 1.81 | 0.1602 | ±0.0018 |
| 9.0 | 2.18 | 0.0805 | ±0.0015 |
| 10.2 | 2.47 | 0.0817 | ±0.0008 |
| 11.5 | 2.77 | 0.1104 | ±0.0012 |
| 12.1 | 2.92 | 0.0894 | ±0.0012 |
| 13.3 | 3.21 | 0.0423 | ±0.0009 |
| 15.7 | 3.80 | 0.0599 | ±0.0015 |
| 18.8 | 4.54 | 0.0360 | ±0.0005 |

## Limits

As a test, six supercells were drawn from the harmonic phonons' own distribution of displacements, with zero-point motion. This is the rms force that the harmonic constants miss in them, as a share of the whole, at the first of 100, 300 and 600 K where it passes 40%. The test's supercell is smaller than the phonons', and has harmonic constants of its own. A large share need not shift an element's mean frequency much.

| T (K) | All atoms of ordering F3-1 | Sb | I | W | Bi |
| --- | --- | --- | --- | --- | --- |
| 300 | 44% | 30% | 43% | 47% | 40% |

| T (K) | All atoms of ordering F3-3 | Sb | I | W | Bi |
| --- | --- | --- | --- | --- | --- |
| 300 | 38% | 39% | 37% | 41% | 35% |
| 600 | 53% | 53% | 52% | 55% | 57% |

The bars cover the sampling alone. Incoherent scattering, absorption, scattering by several phonons and the modes' widths are left out, as is which Q and E an instrument can reach. With the force constants interpolated between the supercell's own wave vectors, ordering F3-1 has imaginary modes down to 0.17i THz, which are left out of any sum that meets them. At q = (0, 0, 1/2) in the conventional cell's reciprocal axes, interpolation gives 0.17i THz, and a supercell that holds that wave vector gives 0.21 THz. So that mode is an artefact of the interpolation. With the force constants interpolated between the supercell's own wave vectors, ordering F3-3 has imaginary modes down to 0.17i THz, which are left out of any sum that meets them. At q = (0, 0, 1/2) in the conventional cell's reciprocal axes, interpolation gives 0.17i THz, and a supercell that holds that wave vector gives 0.20 THz. So that mode is an artefact of the interpolation. In ordering F3-1 44% of the rms force at 300 K isn't harmonic, so its values at that temperature and above are rough. In ordering F3-3 53% of the rms force at 600 K isn't harmonic, so its values at that temperature and above are rough. For W in ordering F3-3 41% of the rms force isn't harmonic at 300 K, so that element's motion is rough from there. No separate long-range electric term is added to the phonons, so the splitting of longitudinal from transverse optical modes is missing at Γ and rough near it.
